# Charges and bonding: Mg5Sn4O2F14, polymorph F1

The nominal charges in Mg5Sn4O2F14 are Mg +2, Sn +2, O -2 and F -1.

Values are for ordering F1-1 (P1) alone. It stands for 87% of this polymorph's weight at 300 K, which includes any orderings that have no DFT of their own.

Bader's analysis divides space at the surfaces across which the electron density has no gradient, so that each nucleus has a basin. The basins were found in the density of all electrons, rebuilt from the projector-augmented waves, with the weights of Yu and Trinkle in critic2. The smooth valence density was then added up in them, since a grid can't resolve the cusps at the nuclei.

The cell has 50 atoms, and these vectors in Å, which fix the axes x, y and z and all fractional coordinates: a₁ = (5.4150, 0.0087, -0.0030); a₂ = (0.0201, 9.7686, -0.0012); a₃ = (1.1725, 0.0441, 12.9373). The density is that of r²SCAN+rVV10 in VASP at 600 eV, on a 3×2×2 mesh of k-points, and is tabulated on a grid of 96×180×240 points.

```
       N       E                     dE             d eps       ncg     rms          rms(c)
DAV:   1    -0.490541676000E+03   -0.49054E+03   -0.87903E+00  6424   0.251E+01    0.190E+00
DAV:   2    -0.490629829188E+03   -0.88153E-01   -0.11177E+00  6808   0.790E+00    0.132E+00
DAV:   3    -0.490656280599E+03   -0.26451E-01   -0.24935E-01  6976   0.367E+00    0.740E-01
DAV:   4    -0.490657117327E+03   -0.83673E-03   -0.23856E-02  6808   0.159E+00    0.546E-01
DAV:   5    -0.490656537183E+03    0.58014E-03   -0.22908E-02  7080   0.124E+00    0.146E-01
DAV:   6    -0.490656305730E+03    0.23145E-03   -0.22571E-03  6584   0.484E-01    0.732E-02
DAV:   7    -0.490656101211E+03    0.20452E-03   -0.78559E-04  6616   0.194E-01    0.352E-02
DAV:   8    -0.490655902653E+03    0.19856E-03   -0.91435E-05  3416   0.123E-01    0.115E-02
DAV:   9    -0.490655779768E+03    0.12288E-03   -0.87156E-05  4024   0.821E-02    0.110E-02
DAV:  10    -0.490655757460E+03    0.22308E-04   -0.11683E-05  2656   0.610E-02    0.458E-03
DAV:  11    -0.490655764577E+03   -0.71165E-05   -0.84308E-06  2560   0.543E-02
   1 F= -.49065576E+03 E0= -.49065576E+03  d E =-.414650E-19
```

This is critic2's table, with the atoms in order of atomic number. Volumes are in bohr³, each of 0.14818 Å³. The last column has the valence electrons in each basin, and the columns cp, ncp and mult, which label the sites, aren't used. Nor are Pop and Lap, the sums of the whole density and its Laplacian, which the cusps spoil.

```
* Integrated atomic properties
# Integrable properties 1 to 4
# Id   cp   ncp   Name  Z   mult     Volume            Pop             Lap          electrons
  1    1    1      O    8   --   9.19053684E+01  9.33753300E+00  1.42740279E-01  7.32116653E+00
  2    2    2      O    8   --   9.16220513E+01  9.34320113E+00 -6.39209644E-01  7.32377938E+00
  3    3    3      O    8   --   8.94585966E+01  9.35382337E+00 -1.66036260E-02  7.33526337E+00
  4    4    4      O    8   --   8.58251731E+01  9.31593269E+00 -4.65550576E-02  7.31013384E+00
  5    5    5      F    9   --   1.06959314E+02  9.85713037E+00  2.53073673E-02  7.86811241E+00
  6    6    6      F    9   --   1.01428824E+02  9.86138579E+00  2.21390934E-01  7.86101654E+00
  7    7    7      F    9   --   9.59641843E+01  9.94713016E+00 -7.51828427E-02  7.86454803E+00
  8    8    8      F    9   --   9.58833975E+01  9.92732354E+00  3.88607892E-02  7.86426787E+00
  9    9    9      F    9   --   9.68351530E+01  9.89497633E+00 -5.00361330E-02  7.86617792E+00
  10   10   10     F    9   --   9.35816538E+01  9.94668261E+00 -2.01609982E-02  7.86006994E+00
  11   11   11     F    9   --   9.55396892E+01  9.88720309E+00  7.92913272E-02  7.86337781E+00
  12   12   12     F    9   --   9.50507698E+01  9.88429159E+00 -4.92001298E-02  7.86199371E+00
  13   13   13     F    9   --   9.40450462E+01  9.84366567E+00 -3.33467367E-02  7.83234502E+00
  14   14   14     F    9   --   9.40522762E+01  9.82931965E+00 -3.12803583E-02  7.82533360E+00
  15   15   15     F    9   --   9.45310780E+01  9.82561333E+00 -5.67569570E-02  7.83047399E+00
  16   16   16     F    9   --   9.97903536E+01  9.83889416E+00 -1.29056973E-02  7.83029800E+00
  17   17   17     F    9   --   9.36246923E+01  9.82143343E+00  1.28684378E-02  7.82238953E+00
  18   18   18     F    9   --   9.79113715E+01  9.94004507E+00 -1.10193965E-01  7.87547484E+00
  19   19   19     F    9   --   9.63351142E+01  9.86841202E+00 -2.45923882E-03  7.86128177E+00
  20   20   20     F    9   --   9.77201782E+01  9.90639638E+00 -1.39473203E-01  7.87427788E+00
  21   21   21     F    9   --   9.69878003E+01  9.91798155E+00 -2.12585657E-01  7.87328119E+00
  22   22   22     F    9   --   1.02518482E+02  9.85497956E+00 -1.25098634E-01  7.86676474E+00
  23   23   23     F    9   --   1.06442893E+02  9.87280719E+00  3.92801340E-02  7.87054601E+00
  24   24   24     F    9   --   1.06356814E+02  9.88262769E+00  7.58144012E-02  7.86954011E+00
  25   25   25     F    9   --   1.08690338E+02  9.77954842E+00 -9.49674468E-02  7.78506142E+00
  26   26   26     F    9   --   9.45089736E+01  9.84179959E+00  5.56637572E-01  7.83759167E+00
  27   27   27     F    9   --   9.78787560E+01  9.91476340E+00 -5.27345167E-02  7.87519383E+00
  28   28   28     F    9   --   9.34163300E+01  9.88248092E+00 -5.31003987E-02  7.82505928E+00
  29   29   29     F    9   --   1.04894616E+02  9.85600432E+00  6.92664222E-02  7.85387988E+00
  30   30   30     F    9   --   9.01376959E+01  9.87402627E+00  1.48128091E-02  7.82618793E+00
  31   31   31     F    9   --   9.81275364E+01  9.82254972E+00  2.44170334E-02  7.81495118E+00
  32   32   32     F    9   --   9.83642217E+01  9.80364329E+00 -1.70544285E-02  7.81219760E+00
  33   33   33     Mg   12  --   3.16820227E+01  1.03904480E+01  6.30226248E-02  2.79150011E-01
  34   34   34     Mg   12  --   3.16420575E+01  1.01315905E+01 -8.06528961E-03  2.79071721E-01
  35   35   35     Mg   12  --   3.16158510E+01  1.05234843E+01 -1.42980252E-01  2.79175307E-01
  36   36   36     Mg   12  --   3.16566832E+01  1.01192951E+01 -1.02750948E-01  2.78892845E-01
  37   37   37     Mg   12  --   3.21111433E+01  1.02410067E+01  1.89798286E-01  2.74184518E-01
  38   38   38     Mg   12  --   3.20736773E+01  1.03718304E+01  1.72662515E-01  2.74451886E-01
  39   39   39     Mg   12  --   3.08177195E+01  1.01691407E+01  1.11030773E-01  2.77339746E-01
  40   40   40     Mg   12  --   3.07884878E+01  1.02172714E+01  1.01779675E-01  2.77224696E-01
  41   41   41     Mg   12  --   3.32451614E+01  1.01995727E+01  6.07639118E-02  2.84199220E-01
  42   42   42     Mg   12  --   3.10505578E+01  1.01623951E+01  7.26254683E-02  2.76298620E-01
  43   43   43     Sn   50  --   1.48843733E+02  4.70131685E+01 -9.73382500E-02  1.25781155E+01
  44   44   44     Sn   50  --   1.53501651E+02  4.68644382E+01  1.21287123E-01  1.24400392E+01
  45   45   45     Sn   50  --   1.61098597E+02  5.00938319E+01 -7.05296871E-03  1.25231319E+01
  46   46   46     Sn   50  --   1.59419509E+02  4.68715398E+01  4.96734983E-03  1.25195766E+01
  47   47   47     Sn   50  --   1.40312588E+02  4.70566814E+01  2.83168879E-02  1.25432480E+01
  48   48   48     Sn   50  --   1.43990691E+02  4.69333942E+01  5.05632750E-03  1.25041941E+01
  49   49   49     Sn   50  --   1.45482145E+02  4.71074788E+01 -6.90315505E-02  1.25165862E+01
  50   50   50     Sn   50  --   1.42716379E+02  4.69617668E+01  3.41264809E-02  1.25330852E+01
------------------------------------------------------------------------------------------------
  Sum                            4.61843740E+03  7.95161940E+02 -1.17808110E-10  3.52000002E+02
```

critic2 took 17.2 s, reading the grids included, with 16 threads (AMD EPYC).

The basins hold 352.000 of the cell's 352 valence electrons, and fill 684.38 of its 684.38 Å³. An atom's charge is the valence count that the calculation gives it, less the electrons N in its basin. Its radius is that of a sphere of the basin's volume.

| Site | Atoms | Fractional position | Valence | N | Charge (e) | Volume (Å³) | Radius (Å) |
| --- | --- | --- | --- | --- | --- | --- | --- |
| Mg1 | 1 | 0.511 0.633 0.445 | 2 | 0.279 | +1.721 | 4.69 | 1.04 |
| Mg2 | 1 | 0.006 0.853 0.445 | 2 | 0.279 | +1.721 | 4.69 | 1.04 |
| Mg3 | 1 | 0.990 0.133 0.559 | 2 | 0.279 | +1.721 | 4.69 | 1.04 |
| Mg4 | 1 | 0.492 0.352 0.557 | 2 | 0.279 | +1.721 | 4.69 | 1.04 |
| Mg5 | 1 | 0.999 0.490 0.499 | 2 | 0.274 | +1.726 | 4.76 | 1.04 |
| Mg6 | 1 | 0.499 0.995 0.501 | 2 | 0.275 | +1.726 | 4.75 | 1.04 |
| Mg7 | 1 | 0.746 0.360 0.763 | 2 | 0.277 | +1.723 | 4.57 | 1.03 |
| Mg8 | 1 | 0.246 0.127 0.763 | 2 | 0.277 | +1.723 | 4.56 | 1.03 |
| Mg9 | 1 | 0.251 0.636 0.243 | 2 | 0.284 | +1.716 | 4.93 | 1.06 |
| Mg10 | 1 | 0.746 0.868 0.238 | 2 | 0.276 | +1.724 | 4.60 | 1.03 |
| Sn1 | 1 | 0.687 0.391 0.189 | 14 | 12.578 | +1.422 | 22.06 | 1.74 |
| Sn2 | 1 | 0.222 0.152 0.236 | 14 | 12.440 | +1.560 | 22.75 | 1.76 |
| Sn3 | 1 | 0.253 0.644 0.771 | 14 | 12.523 | +1.477 | 23.87 | 1.79 |
| Sn4 | 1 | 0.755 0.843 0.772 | 14 | 12.520 | +1.480 | 23.62 | 1.78 |
| Sn5 | 1 | 0.756 0.624 0.992 | 14 | 12.543 | +1.457 | 20.79 | 1.71 |
| Sn6 | 1 | 0.253 0.864 0.996 | 14 | 12.504 | +1.496 | 21.34 | 1.72 |
| Sn7 | 1 | 0.735 0.122 0.014 | 14 | 12.517 | +1.483 | 21.56 | 1.73 |
| Sn8 | 1 | 0.235 0.366 0.006 | 14 | 12.533 | +1.467 | 21.15 | 1.72 |
| O1 | 1 | 0.583 0.782 0.916 | 6 | 7.321 | -1.321 | 13.62 | 1.48 |
| O2 | 1 | 0.082 0.706 0.914 | 6 | 7.324 | -1.324 | 13.58 | 1.48 |
| O3 | 1 | 0.430 0.227 0.096 | 6 | 7.335 | -1.335 | 13.26 | 1.47 |
| O4 | 1 | 0.925 0.276 0.088 | 6 | 7.310 | -1.310 | 12.72 | 1.45 |
| F1 | 1 | 0.162 0.302 0.510 | 7 | 7.868 | -0.868 | 15.85 | 1.56 |
| F2 | 1 | 0.661 0.182 0.514 | 7 | 7.861 | -0.861 | 15.03 | 1.53 |
| F3 | 1 | 0.781 0.439 0.620 | 7 | 7.864 | -0.864 | 14.22 | 1.50 |
| F4 | 1 | 0.279 0.046 0.621 | 7 | 7.864 | -0.864 | 14.21 | 1.50 |
| F5 | 1 | 0.221 0.552 0.382 | 7 | 7.866 | -0.866 | 14.35 | 1.51 |
| F6 | 1 | 0.716 0.939 0.383 | 7 | 7.860 | -0.860 | 13.87 | 1.49 |
| F7 | 1 | 0.443 0.283 0.701 | 7 | 7.863 | -0.863 | 14.16 | 1.50 |
| F8 | 1 | 0.945 0.204 0.701 | 7 | 7.862 | -0.862 | 14.09 | 1.50 |
| F9 | 1 | 0.679 0.278 0.898 | 7 | 7.832 | -0.832 | 13.94 | 1.49 |
| F10 | 1 | 0.182 0.204 0.900 | 7 | 7.825 | -0.825 | 13.94 | 1.49 |
| F11 | 1 | 0.837 0.768 0.110 | 7 | 7.830 | -0.830 | 14.01 | 1.50 |
| F12 | 1 | 0.456 0.972 0.206 | 7 | 7.830 | -0.830 | 14.79 | 1.52 |
| F13 | 1 | 0.035 0.972 0.815 | 7 | 7.822 | -0.822 | 13.87 | 1.49 |
| F14 | 1 | 0.815 0.951 0.567 | 7 | 7.875 | -0.875 | 14.51 | 1.51 |
| F15 | 1 | 0.048 0.784 0.302 | 7 | 7.861 | -0.861 | 14.28 | 1.50 |
| F16 | 1 | 0.556 0.706 0.301 | 7 | 7.874 | -0.874 | 14.48 | 1.51 |
| F17 | 1 | 0.179 0.033 0.439 | 7 | 7.873 | -0.873 | 14.37 | 1.51 |
| F18 | 1 | 0.683 0.452 0.436 | 7 | 7.867 | -0.867 | 15.19 | 1.54 |
| F19 | 1 | 0.338 0.803 0.492 | 7 | 7.870 | -0.870 | 15.77 | 1.56 |
| F20 | 1 | 0.838 0.683 0.493 | 7 | 7.870 | -0.870 | 15.76 | 1.56 |
| F21 | 1 | 0.705 0.229 0.286 | 7 | 7.785 | -0.785 | 16.11 | 1.57 |
| F22 | 1 | 0.342 0.704 0.106 | 7 | 7.838 | -0.838 | 14.00 | 1.50 |
| F23 | 1 | 0.315 0.533 0.565 | 7 | 7.875 | -0.875 | 14.50 | 1.51 |
| F24 | 1 | 0.540 0.517 0.814 | 7 | 7.825 | -0.825 | 13.84 | 1.49 |
| F25 | 1 | 0.061 0.485 0.202 | 7 | 7.854 | -0.854 | 15.54 | 1.55 |
| F26 | 1 | 0.969 0.010 0.180 | 7 | 7.826 | -0.826 | 13.36 | 1.47 |
| F27 | 1 | 0.037 0.468 0.792 | 7 | 7.815 | -0.815 | 14.54 | 1.51 |
| F28 | 1 | 0.536 0.018 0.793 | 7 | 7.812 | -0.812 | 14.58 | 1.52 |

For an error bar the charges were found again in r²SCAN with lighter settings: 500 eV, a 2×2×1 mesh, a grid of 80×144×180 points and no rVV10.

```
* Integrated atomic properties
# Integrable properties 1 to 4
# Id   cp   ncp   Name  Z   mult     Volume            Pop             Lap          electrons
  1    1    1      O    8   --   9.18360761E+01  9.29057892E+00  1.33147409E-01  7.32103291E+00
  2    2    2      O    8   --   9.15025771E+01  9.26906583E+00 -3.40808890E-01  7.32333203E+00
  3    3    3      O    8   --   8.92946824E+01  9.29719021E+00  5.86447589E-02  7.33581965E+00
  4    4    4      O    8   --   8.58254657E+01  9.33954490E+00 -1.28513645E-01  7.31159871E+00
  5    5    5      F    9   --   1.06973469E+02  9.90861260E+00 -1.85690366E-02  7.86743849E+00
  6    6    6      F    9   --   1.01315889E+02  9.85931585E+00  7.02755394E-03  7.86033008E+00
  7    7    7      F    9   --   9.54947562E+01  9.81873317E+00  1.77162849E-01  7.86270614E+00
  8    8    8      F    9   --   9.55798066E+01  9.85706463E+00  5.37431963E-02  7.86270792E+00
  9    9    9      F    9   --   9.64692385E+01  9.84164643E+00  1.46253804E-01  7.86444126E+00
  10   10   10     F    9   --   9.33232947E+01  9.94963259E+00  1.12295727E-01  7.85880586E+00
  11   11   11     F    9   --   9.54877835E+01  9.86662516E+00 -7.88183188E-02  7.86313785E+00
  12   12   12     F    9   --   9.49324686E+01  9.82914930E+00  1.24067015E-01  7.86145190E+00
  13   13   13     F    9   --   9.39039482E+01  9.81026799E+00 -2.62278523E-01  7.83144463E+00
  14   14   14     F    9   --   9.39665299E+01  9.79484389E+00 -1.24525595E-01  7.82489265E+00
  15   15   15     F    9   --   9.44077389E+01  9.82296251E+00 -9.10842843E-02  7.82980730E+00
  16   16   16     F    9   --   9.98720865E+01  9.85039396E+00 -1.23694257E-02  7.83083221E+00
  17   17   17     F    9   --   9.37844135E+01  9.91809583E+00 -1.32279823E-02  7.82327394E+00
  18   18   18     F    9   --   9.76216671E+01  1.00814335E+01  1.55217850E-01  7.87354615E+00
  19   19   19     F    9   --   9.62562898E+01  9.89096153E+00  1.62578531E-01  7.86094247E+00
  20   20   20     F    9   --   9.76362002E+01  9.85720500E+00  1.35626036E-01  7.87373256E+00
  21   21   21     F    9   --   9.66427381E+01  9.93752436E+00  2.35496717E-01  7.87124763E+00
  22   22   22     F    9   --   1.02394021E+02  9.83895444E+00 -1.85444253E-01  7.86619310E+00
  23   23   23     F    9   --   1.06356168E+02  9.85245868E+00  1.40570608E-01  7.86969802E+00
  24   24   24     F    9   --   1.06513724E+02  9.90801899E+00  1.01851355E-01  7.86916664E+00
  25   25   25     F    9   --   1.08507706E+02  9.71766641E+00 -3.64232323E-02  7.78392158E+00
  26   26   26     F    9   --   9.42531284E+01  9.81792509E+00  3.58402833E-01  7.83618488E+00
  27   27   27     F    9   --   9.75565343E+01  9.93015812E+00 -4.40762099E-02  7.87332629E+00
  28   28   28     F    9   --   9.35791085E+01  9.75675533E+00 -5.46891004E-02  7.82603627E+00
  29   29   29     F    9   --   1.05540537E+02  9.91349392E+00  1.72905437E-01  7.85800788E+00
  30   30   30     F    9   --   9.00789700E+01  9.73880262E+00  8.40075598E-02  7.82602545E+00
  31   31   31     F    9   --   9.82552038E+01  9.78097622E+00  8.40631291E-02  7.81615440E+00
  32   32   32     F    9   --   9.83991908E+01  9.77445951E+00  1.05385202E-02  7.81295861E+00
  33   33   33     Mg   12  --   3.20143660E+01  1.05730371E+01 -3.84686408E-02  2.81096849E-01
  34   34   34     Mg   12  --   3.19694328E+01  1.01611887E+01 -1.89011618E-01  2.80904556E-01
  35   35   35     Mg   12  --   3.19452778E+01  1.01533542E+01  5.26490154E-03  2.81029971E-01
  36   36   36     Mg   12  --   3.19811660E+01  1.01262123E+01 -1.37257973E-02  2.80730255E-01
  37   37   37     Mg   12  --   3.25138123E+01  1.02221288E+01 -2.55974540E-01  2.76557784E-01
  38   38   38     Mg   12  --   3.24666208E+01  1.03450645E+01 -4.31448149E-01  2.76783004E-01
  39   39   39     Mg   12  --   3.10010540E+01  1.01294529E+01  3.45641638E-02  2.78587026E-01
  40   40   40     Mg   12  --   3.09709789E+01  1.00589664E+01  9.90949654E-03  2.78528102E-01
  41   41   41     Mg   12  --   3.33795724E+01  1.01290846E+01 -1.27022859E-01  2.84455019E-01
  42   42   42     Mg   12  --   3.12676697E+01  1.04078923E+01 -4.66141465E-02  2.77598661E-01
  43   43   43     Sn   50  --   1.48561776E+02  4.94865343E+01 -7.74104936E-02  1.25745089E+01
  44   44   44     Sn   50  --   1.53487595E+02  4.65968595E+01  4.35992025E-02  1.24404173E+01
  45   45   45     Sn   50  --   1.61180344E+02  4.68242449E+01 -7.19553629E-02  1.25224587E+01
  46   46   46     Sn   50  --   1.59364999E+02  4.68486904E+01 -9.70707615E-02  1.25192616E+01
  47   47   47     Sn   50  --   1.40321283E+02  4.64930005E+01  2.38890850E-01  1.25432529E+01
  48   48   48     Sn   50  --   1.44083154E+02  4.65977357E+01 -2.52859035E-04  1.25043032E+01
  49   49   49     Sn   50  --   1.45520002E+02  4.64328807E+01 -3.72272919E-02  1.25159896E+01
  50   50   50     Sn   50  --   1.42846884E+02  4.86992936E+01 -8.81848842E-03  1.25333410E+01
------------------------------------------------------------------------------------------------
  Sum                            4.61843740E+03  7.93406139E+02 -2.53389896E-11  3.52000000E+02
```

critic2 took 7.4 s, reading the grids included, with 16 threads (AMD EPYC).

Then they were found with those settings in the hybrid HSE06.

```
       N       E                     dE             d eps       ncg     rms          rms(c)
DAV:   1    -0.316750826223E+03   -0.31675E+03   -0.82135E+00  2448   0.121E+01    0.111E+00
DAV:   2    -0.316853939867E+03   -0.10311E+00   -0.59668E-01  2720   0.753E+00    0.103E+00
DAV:   3    -0.316867021588E+03   -0.13082E-01   -0.49449E-02  2424   0.146E+00    0.805E-01
DAV:   4    -0.316871417681E+03   -0.43961E-02   -0.47869E-03  1332   0.692E-01    0.607E-01
DAV:   5    -0.316873512870E+03   -0.20952E-02   -0.12532E-03   920   0.589E-01    0.460E-01
DAV:   6    -0.316874587815E+03   -0.10749E-02   -0.11934E-03   912   0.574E-01    0.346E-01
DAV:   7    -0.316875289454E+03   -0.70164E-03   -0.22418E-03   960   0.575E-01    0.266E-01
DAV:   8    -0.316875743429E+03   -0.45398E-03   -0.13086E-03   860   0.581E-01    0.201E-01
DAV:   9    -0.316876063620E+03   -0.32019E-03   -0.12345E-03   868   0.548E-01    0.153E-01
DAV:  10    -0.316876272136E+03   -0.20852E-03   -0.86506E-04   800   0.539E-01    0.115E-01
DAV:  11    -0.316876427748E+03   -0.15561E-03   -0.78068E-04   800   0.508E-01    0.876E-02
DAV:  12    -0.316876549692E+03   -0.12194E-03   -0.72575E-04   800   0.482E-01    0.662E-02
DAV:  13    -0.316876648874E+03   -0.99181E-04   -0.63867E-04   800   0.471E-01    0.512E-02
DAV:  14    -0.316876732068E+03   -0.83194E-04   -0.58900E-04   800   0.423E-01
   1 F= -.31687673E+03 E0= -.31687673E+03  d E =-.585941E-11
```

```
* Integrated atomic properties
# Integrable properties 1 to 4
# Id   cp   ncp   Name  Z   mult     Volume            Pop             Lap          electrons
  1    1    1      O    8   --   9.22306206E+01  9.30472075E+00  1.43327265E-01  7.33498220E+00
  2    2    2      O    8   --   9.19147871E+01  9.28394378E+00 -3.46426834E-01  7.33800099E+00
  3    3    3      O    8   --   8.97698403E+01  9.31388962E+00  5.23327534E-02  7.35212069E+00
  4    4    4      O    8   --   8.61189790E+01  9.35150183E+00 -1.15257786E-01  7.32314786E+00
  5    5    5      F    9   --   1.06981949E+02  9.90711061E+00 -2.13173309E-02  7.86609580E+00
  6    6    6      F    9   --   1.01206042E+02  9.85744457E+00  7.77903799E-03  7.85843620E+00
  7    7    7      F    9   --   9.54664156E+01  9.81752575E+00  1.77487945E-01  7.86159296E+00
  8    8    8      F    9   --   9.55381819E+01  9.85582598E+00  4.88939680E-02  7.86153711E+00
  9    9    9      F    9   --   9.64225797E+01  9.84028224E+00  1.45141116E-01  7.86324122E+00
  10   10   10     F    9   --   9.32614254E+01  9.94817733E+00  1.05217230E-01  7.85730574E+00
  11   11   11     F    9   --   9.54352535E+01  9.86535701E+00 -7.99466032E-02  7.86172715E+00
  12   12   12     F    9   --   9.48711487E+01  9.82775952E+00  1.24156750E-01  7.85989348E+00
  13   13   13     F    9   --   9.40057453E+01  9.81767553E+00 -2.03596883E-01  7.83855455E+00
  14   14   14     F    9   --   9.40888986E+01  9.80200408E+00 -1.19666828E-01  7.83177350E+00
  15   15   15     F    9   --   9.45237760E+01  9.83041503E+00 -9.32686797E-02  7.83704335E+00
  16   16   16     F    9   --   1.00073889E+02  9.85796749E+00 -1.60114252E-02  7.83821187E+00
  17   17   17     F    9   --   9.39673006E+01  9.92644339E+00 -1.09755585E-02  7.83168630E+00
  18   18   18     F    9   --   9.76526803E+01  1.00824876E+01  1.39302750E-01  7.87486203E+00
  19   19   19     F    9   --   9.62033581E+01  9.88939199E+00  1.57325008E-01  7.85933347E+00
  20   20   20     F    9   --   9.76264005E+01  9.85641503E+00  1.33367796E-01  7.87294247E+00
  21   21   21     F    9   --   9.67169363E+01  9.93828559E+00  2.31286636E-01  7.87209734E+00
  22   22   22     F    9   --   1.02424878E+02  9.83833194E+00 -2.63895562E-01  7.86576795E+00
  23   23   23     F    9   --   1.06304795E+02  9.85113446E+00  1.38339339E-01  7.86867250E+00
  24   24   24     F    9   --   1.06435782E+02  9.90653221E+00  1.04818534E-01  7.86803284E+00
  25   25   25     F    9   --   1.09058000E+02  9.73078875E+00 -1.80325317E-02  7.79688309E+00
  26   26   26     F    9   --   9.43297090E+01  9.82521040E+00  3.54316348E-01  7.84325930E+00
  27   27   27     F    9   --   9.75979948E+01  9.93120552E+00 -4.35711154E-02  7.87465976E+00
  28   28   28     F    9   --   9.37772358E+01  9.76546751E+00 -5.19659959E-02  7.83476799E+00
  29   29   29     F    9   --   1.05763294E+02  9.92207809E+00  1.72865698E-01  7.86657372E+00
  30   30   30     F    9   --   9.02629361E+01  9.74753025E+00  8.24637079E-02  7.83450106E+00
  31   31   31     F    9   --   9.84584137E+01  9.78803359E+00  8.71852789E-02  7.82325764E+00
  32   32   32     F    9   --   9.85830621E+01  9.78103561E+00  1.02738852E-02  7.81956425E+00
  33   33   33     Mg   12  --   3.20807048E+01  1.05760794E+01 -4.44339349E-02  2.83741284E-01
  34   34   34     Mg   12  --   3.20376500E+01  1.01642845E+01 -1.84351565E-01  2.83571925E-01
  35   35   35     Mg   12  --   3.20140743E+01  1.01564631E+01 -7.37806719E-04  2.83674035E-01
  36   36   36     Mg   12  --   3.20506218E+01  1.01293255E+01 -1.34233852E-02  2.83390110E-01
  37   37   37     Mg   12  --   3.25742776E+01  1.02252747E+01 -2.47429549E-01  2.79302317E-01
  38   38   38     Mg   12  --   3.25317805E+01  1.03481838E+01 -4.17516503E-01  2.79455805E-01
  39   39   39     Mg   12  --   3.10718605E+01  1.01331437E+01  3.42090725E-02  2.81781593E-01
  40   40   40     Mg   12  --   3.10417771E+01  1.00626423E+01  1.23549999E-02  2.81702536E-01
  41   41   41     Mg   12  --   3.34401698E+01  1.01327932E+01 -1.20033136E-01  2.87731834E-01
  42   42   42     Mg   12  --   3.13382939E+01  1.04115235E+01 -4.40359283E-02  2.80710758E-01
  43   43   43     Sn   50  --   1.47936680E+02  4.94642180E+01 -1.45501771E-02  1.25526094E+01
  44   44   44     Sn   50  --   1.52608718E+02  4.65693822E+01  4.02670109E-02  1.24135961E+01
  45   45   45     Sn   50  --   1.60704832E+02  4.68021271E+01 -7.04383322E-02  1.25014714E+01
  46   46   46     Sn   50  --   1.58936890E+02  4.68269313E+01 -9.11226862E-02  1.24986609E+01
  47   47   47     Sn   50  --   1.39976248E+02  4.64750104E+01  1.73886429E-01  1.25258841E+01
  48   48   48     Sn   50  --   1.43571225E+02  4.65758914E+01 -2.55777634E-03  1.24830961E+01
  49   49   49     Sn   50  --   1.45073099E+02  4.64119105E+01 -3.54510955E-02  1.24954928E+01
  50   50   50     Sn   50  --   1.42376187E+02  4.86792420E+01 -6.58355076E-03  1.25136003E+01
------------------------------------------------------------------------------------------------
  Sum                            4.61843740E+03  7.93406400E+02 -2.57420179E-11  3.52000000E+02
```

The error bar is the root of the sum of the squares of the two changes in each element's mean. It covers the settings and the choice between these two functionals, and not the choice of how to divide space.

| Element | First run (e) | Lighter settings (e) | HSE06 (e) | ± |
| --- | --- | --- | --- | --- |
| Mg | +1.722 | +1.720 | +1.717 | 0.003 |
| Sn | +1.480 | +1.481 | +1.502 | 0.021 |
| O | -1.323 | -1.323 | -1.337 | 0.014 |
| F | -0.849 | -0.849 | -0.852 | 0.003 |

Hirshfeld's rule divides space otherwise. It shares the density at each point among the atoms in proportion to their free, neutral densities, and usually gives smaller charges. Here it was applied to the smooth valence density of the first run.

```
* Integrated atomic properties
# Integrable properties 1 to 4
# Id   cp   ncp   Name  Z   mult     Volume            Pop             Lap          electrons
  1    1    1      O    8   --   5.55300220E+01  8.37593711E+00 -2.52238264E+00  6.35297153E+00
  2    2    2      O    8   --   5.54505180E+01  8.38039007E+00 -2.52811897E+00  6.35452527E+00
  3    3    3      O    8   --   5.38426649E+01  8.36744611E+00 -2.61390498E+00  6.34285234E+00
  4    4    4      O    8   --   5.31961212E+01  8.35550760E+00 -2.52648870E+00  6.34294632E+00
  5    5    5      F    9   --   6.07418248E+01  9.16967074E+00 -2.62652813E+00  7.16821054E+00
  6    6    6      F    9   --   5.94952353E+01  9.17833741E+00 -2.61047824E+00  7.16436699E+00
  7    7    7      F    9   --   5.80982540E+01  9.27276349E+00 -2.59701656E+00  7.17582516E+00
  8    8    8      F    9   --   5.80821473E+01  9.25340982E+00 -2.59280483E+00  7.17591477E+00
  9    9    9      F    9   --   5.80025268E+01  9.21530144E+00 -2.60368285E+00  7.17129692E+00
  10   10   10     F    9   --   5.72329605E+01  9.27069710E+00 -2.60316019E+00  7.16894693E+00
  11   11   11     F    9   --   5.78932170E+01  9.21205117E+00 -2.60147387E+00  7.17520485E+00
  12   12   12     F    9   --   5.76533535E+01  9.20817927E+00 -2.60355258E+00  7.17220380E+00
  13   13   13     F    9   --   5.97415909E+01  9.23476524E+00 -2.40824673E+00  7.21535549E+00
  14   14   14     F    9   --   5.96731431E+01  9.21796308E+00 -2.41769490E+00  7.20569553E+00
  15   15   15     F    9   --   5.94408046E+01  9.20981653E+00 -2.44265585E+00  7.20727357E+00
  16   16   16     F    9   --   6.24033410E+01  9.24185685E+00 -2.33496368E+00  7.22563201E+00
  17   17   17     F    9   --   5.98049489E+01  9.21331786E+00 -2.41271661E+00  7.20671468E+00
  18   18   18     F    9   --   5.83301596E+01  9.25749471E+00 -2.63475779E+00  7.18226828E+00
  19   19   19     F    9   --   5.75921721E+01  9.19013392E+00 -2.60632841E+00  7.16860219E+00
  20   20   20     F    9   --   5.81837706E+01  9.21953687E+00 -2.62932039E+00  7.17475695E+00
  21   21   21     F    9   --   5.76861804E+01  9.23169444E+00 -2.64638156E+00  7.17540083E+00
  22   22   22     F    9   --   6.09319065E+01  9.18440863E+00 -2.54935822E+00  7.18496528E+00
  23   23   23     F    9   --   6.10573738E+01  9.19023049E+00 -2.60809704E+00  7.17619189E+00
  24   24   24     F    9   --   6.10289598E+01  9.19889119E+00 -2.61097170E+00  7.17355203E+00
  25   25   25     F    9   --   7.06573852E+01  9.26150889E+00 -2.01303724E+00  7.26447472E+00
  26   26   26     F    9   --   5.93706739E+01  9.21891742E+00 -2.45396721E+00  7.20638436E+00
  27   27   27     F    9   --   5.83953234E+01  9.23300641E+00 -2.62908863E+00  7.18278201E+00
  28   28   28     F    9   --   5.95901270E+01  9.27108077E+00 -2.42988278E+00  7.20609812E+00
  29   29   29     F    9   --   6.30225843E+01  9.24263156E+00 -2.37324876E+00  7.23237772E+00
  30   30   30     F    9   --   5.84283072E+01  9.26586910E+00 -2.41962010E+00  7.20997805E+00
  31   31   31     F    9   --   6.17265391E+01  9.22048737E+00 -2.36734378E+00  7.20511810E+00
  32   32   32     F    9   --   6.19471631E+01  9.20361829E+00 -2.35713536E+00  7.20395770E+00
  33   33   33     Mg   12  --   1.12507264E+02  1.17522645E+01  5.09810984E+00  1.66671158E+00
  34   34   34     Mg   12  --   1.11104759E+02  1.14902865E+01  5.12749979E+00  1.66405845E+00
  35   35   35     Mg   12  --   1.10170340E+02  1.18804387E+01  5.13400212E+00  1.66238902E+00
  36   36   36     Mg   12  --   1.11421570E+02  1.14768047E+01  5.14645801E+00  1.66227681E+00
  37   37   37     Mg   12  --   1.21762545E+02  1.15875006E+01  5.08045474E+00  1.64688757E+00
  38   38   38     Mg   12  --   1.17725393E+02  1.17209314E+01  5.10278771E+00  1.65028914E+00
  39   39   39     Mg   12  --   1.13130114E+02  1.15757909E+01  5.36762833E+00  1.71918129E+00
  40   40   40     Mg   12  --   1.13097106E+02  1.16230321E+01  5.37352087E+00  1.71842618E+00
  41   41   41     Mg   12  --   1.22060223E+02  1.15697708E+01  4.84280598E+00  1.68853587E+00
  42   42   42     Mg   12  --   1.13084012E+02  1.15662436E+01  5.34179045E+00  1.71483213E+00
  43   43   43     Sn   50  --   1.93511132E+02  4.80134782E+01  3.53276585E+00  1.35808965E+01
  44   44   44     Sn   50  --   2.08285873E+02  4.79218279E+01  3.96163964E+00  1.34995116E+01
  45   45   45     Sn   50  --   2.09107846E+02  5.11097867E+01  3.57130982E+00  1.35423588E+01
  46   46   46     Sn   50  --   2.07806748E+02  4.78935312E+01  3.61312026E+00  1.35449360E+01
  47   47   47     Sn   50  --   1.86287211E+02  4.80888234E+01  3.45156639E+00  1.35794954E+01
  48   48   48     Sn   50  --   1.92765817E+02  4.79741894E+01  3.56639072E+00  1.35482345E+01
  49   49   49     Sn   50  --   1.92063517E+02  4.81431717E+01  3.56730704E+00  1.35557462E+01
  50   50   50     Sn   50  --   1.88314629E+02  4.80071463E+01  3.49525174E+00  1.35823901E+01
------------------------------------------------------------------------------------------------
  Sum                            4.61843740E+03  7.95161940E+02 -1.61094249E-10  3.52000002E+02
```

critic2 took 27.6 s, reading the grids included, with 16 threads (AMD EPYC).

| Element | Valence | Mean N | Hirshfeld charge (e) | Bader charge (e) |
| --- | --- | --- | --- | --- |
| Mg | 2 | 1.679 | +0.321 | +1.722 |
| Sn | 14 | 13.554 | +0.446 | +1.480 |
| O | 6 | 6.348 | -0.348 | -1.323 |
| F | 7 | 7.192 | -0.192 | -0.849 |

The nominal charges are oxidation states that were assumed with the composition, and not calculated, so they need not be this structure's. Against them the mean Bader charges are Mg +1.72 for +2 (86%), Sn +1.48 for +2 (74%), O -1.32 for -2 (66%) and F -0.85 for -1 (85%).

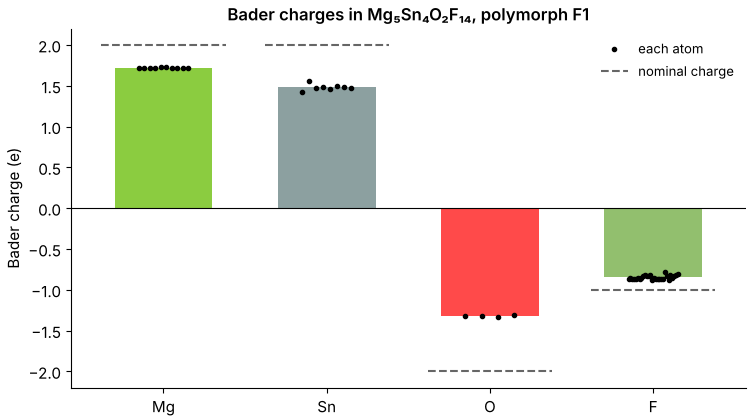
The Bader charge of each atom (dots) and each element's mean (bars), with the assumed nominal charges (dashed).

Neighbours are pairs with no third atom in the sphere that they span, and within 1.2 times either atom's nearest distance, with each distance scaled by the two covalent radii. A contact with under a fifth of the density of the densest one between the same elements is left out, as is one whose line dips twice. Along each pair's straight line the density of all electrons was interpolated, and its least value found. That lies close to the bond critical point of an unbent bond. It is low where closed shells touch, and higher where electrons are shared. Its place divides the distance into two radii.

| Pair | Distance (Å) | In the cell | Least density (e/Å³) | First radius (Å) | Second radius (Å) |
| --- | --- | --- | --- | --- | --- |
| Sn1–O4 | 2.088 | 1 | 0.636 | 1.06 | 1.02 |
| Sn5–O1 | 2.093 | 1 | 0.626 | 1.07 | 1.03 |
| Sn3–O2 | 2.094 | 1 | 0.622 | 1.07 | 1.03 |
| Sn4–O1 | 2.094 | 1 | 0.622 | 1.07 | 1.03 |
| Sn8–O4 | 2.103 | 1 | 0.611 | 1.07 | 1.03 |
| Sn7–O4 | 2.104 | 1 | 0.613 | 1.07 | 1.03 |
| Sn5–O2 | 2.116 | 1 | 0.591 | 1.08 | 1.04 |
| Sn8–O3 | 2.129 | 1 | 0.578 | 1.09 | 1.04 |
| Sn6–O2 | 2.137 | 1 | 0.566 | 1.09 | 1.05 |
| Sn6–O1 | 2.139 | 1 | 0.561 | 1.09 | 1.05 |
| Sn7–O3 | 2.147 | 1 | 0.554 | 1.09 | 1.05 |
| Sn2–O3 | 2.179 | 1 | 0.519 | 1.11 | 1.07 |
| Sn1–O3 | 2.508 | 1 | 0.264 | 1.28 | 1.23 |
| Sn1–F21 | 2.027 | 1 | 0.653 | 1.05 | 0.97 |
| Sn4–F28 | 2.078 | 1 | 0.560 | 1.08 | 1.00 |
| Sn3–F27 | 2.087 | 1 | 0.549 | 1.09 | 1.00 |
| Sn4–F13 | 2.093 | 1 | 0.546 | 1.09 | 1.00 |
| Sn3–F24 | 2.099 | 1 | 0.538 | 1.09 | 1.01 |
| Sn2–F26 | 2.125 | 1 | 0.505 | 1.10 | 1.02 |
| Sn8–F10 | 2.135 | 1 | 0.487 | 1.11 | 1.02 |
| Sn5–F11 | 2.154 | 1 | 0.466 | 1.10 | 1.06 |
| Sn2–F12 | 2.176 | 1 | 0.445 | 1.11 | 1.07 |
| Sn7–F9 | 2.178 | 1 | 0.440 | 1.11 | 1.07 |
| Sn6–F22 | 2.191 | 1 | 0.426 | 1.12 | 1.07 |
| Sn1–F25 | 2.243 | 1 | 0.381 | 1.17 | 1.08 |
| Mg9–F25 | 1.908 | 1 | 0.360 | 0.86 | 1.05 |
| Mg9–F22 | 1.916 | 1 | 0.349 | 0.86 | 1.05 |
| Mg6–F6 | 1.929 | 1 | 0.340 | 0.85 | 1.08 |
| Mg7–F9 | 1.930 | 1 | 0.333 | 0.87 | 1.06 |
| Mg9–F15 | 1.933 | 1 | 0.333 | 0.85 | 1.08 |
| Mg8–F10 | 1.934 | 1 | 0.328 | 0.87 | 1.06 |
| Mg10–F12 | 1.941 | 1 | 0.324 | 0.85 | 1.09 |
| Mg5–F5 | 1.942 | 1 | 0.326 | 0.85 | 1.09 |
| Mg6–F4 | 1.943 | 1 | 0.326 | 0.85 | 1.09 |
| Mg5–F3 | 1.944 | 1 | 0.326 | 0.86 | 1.09 |
| Mg10–F26 | 1.946 | 1 | 0.318 | 0.86 | 1.09 |
| Mg4–F2 | 1.954 | 1 | 0.314 | 0.86 | 1.09 |
| Mg8–F28 | 1.955 | 1 | 0.304 | 0.88 | 1.08 |
| Mg10–F11 | 1.963 | 1 | 0.301 | 0.86 | 1.10 |
| Mg7–F27 | 1.968 | 1 | 0.293 | 0.87 | 1.10 |
| Mg2–F20 | 1.972 | 1 | 0.299 | 0.87 | 1.10 |
| Mg2–F15 | 1.972 | 1 | 0.300 | 0.87 | 1.10 |
| Mg3–F8 | 1.972 | 1 | 0.302 | 0.87 | 1.10 |
| Mg1–F19 | 1.974 | 1 | 0.298 | 0.87 | 1.11 |
| Mg3–F1 | 1.975 | 1 | 0.296 | 0.87 | 1.11 |
| Mg7–F24 | 1.975 | 1 | 0.288 | 0.87 | 1.11 |
| Mg8–F13 | 1.977 | 1 | 0.287 | 0.87 | 1.11 |
| Mg3–F2 | 1.980 | 1 | 0.294 | 0.87 | 1.11 |
| Mg9–F5 | 1.984 | 1 | 0.285 | 0.87 | 1.11 |
| Mg4–F7 | 1.986 | 1 | 0.290 | 0.87 | 1.11 |
| Mg7–F8 | 1.986 | 1 | 0.283 | 0.87 | 1.11 |
| Mg1–F20 | 1.992 | 1 | 0.284 | 0.88 | 1.12 |
| Mg8–F7 | 1.992 | 1 | 0.279 | 0.88 | 1.12 |
| Mg1–F16 | 1.994 | 1 | 0.284 | 0.88 | 1.12 |
| Mg10–F6 | 1.994 | 1 | 0.275 | 0.88 | 1.12 |
| Mg1–F18 | 1.996 | 1 | 0.286 | 0.88 | 1.12 |
| Mg2–F17 | 1.997 | 1 | 0.282 | 0.88 | 1.12 |
| Mg4–F1 | 1.999 | 1 | 0.278 | 0.88 | 1.12 |
| Mg1–F5 | 2.000 | 1 | 0.280 | 0.88 | 1.12 |
| Mg5–F18 | 2.001 | 1 | 0.281 | 0.88 | 1.12 |
| Mg8–F4 | 2.001 | 1 | 0.270 | 0.88 | 1.12 |
| Mg9–F16 | 2.001 | 1 | 0.278 | 0.88 | 1.12 |
| Mg7–F3 | 2.003 | 1 | 0.268 | 0.88 | 1.12 |
| Mg2–F19 | 2.004 | 1 | 0.275 | 0.88 | 1.12 |
| Mg4–F23 | 2.005 | 1 | 0.276 | 0.88 | 1.12 |
| Mg6–F17 | 2.007 | 1 | 0.275 | 0.88 | 1.12 |
| Mg2–F6 | 2.008 | 1 | 0.274 | 0.88 | 1.12 |
| Mg3–F4 | 2.014 | 1 | 0.270 | 0.89 | 1.13 |
| Mg4–F3 | 2.016 | 1 | 0.268 | 0.89 | 1.13 |
| Mg3–F14 | 2.018 | 1 | 0.266 | 0.89 | 1.13 |
| Mg10–F16 | 2.022 | 1 | 0.255 | 0.89 | 1.13 |
| Mg8–F8 | 2.026 | 1 | 0.256 | 0.89 | 1.13 |
| Mg6–F14 | 2.027 | 1 | 0.259 | 0.89 | 1.14 |
| Mg5–F23 | 2.030 | 1 | 0.257 | 0.89 | 1.14 |
| Mg7–F7 | 2.031 | 1 | 0.252 | 0.89 | 1.14 |
| Mg3–F17 | 2.039 | 1 | 0.250 | 0.90 | 1.14 |
| Mg6–F2 | 2.041 | 1 | 0.245 | 0.90 | 1.14 |
| Mg2–F14 | 2.045 | 1 | 0.246 | 0.90 | 1.15 |
| Mg5–F1 | 2.046 | 1 | 0.242 | 0.90 | 1.15 |
| Mg4–F18 | 2.047 | 1 | 0.246 | 0.90 | 1.15 |
| Mg1–F23 | 2.057 | 1 | 0.238 | 0.91 | 1.15 |
| Mg10–F15 | 2.066 | 1 | 0.226 | 0.91 | 1.16 |
| Mg5–F20 | 2.072 | 1 | 0.225 | 0.91 | 1.16 |
| Mg6–F19 | 2.081 | 1 | 0.219 | 0.92 | 1.17 |
| Sn3–Sn4 | 3.321 | 1 | 0.130 | 1.63 | 1.69 |
| Sn3–Sn4 | 3.354 | 1 | 0.123 | 1.68 | 1.68 |
| Mg9–Sn1 | 3.391 | 1 | 0.051 | 1.19 | 2.20 |

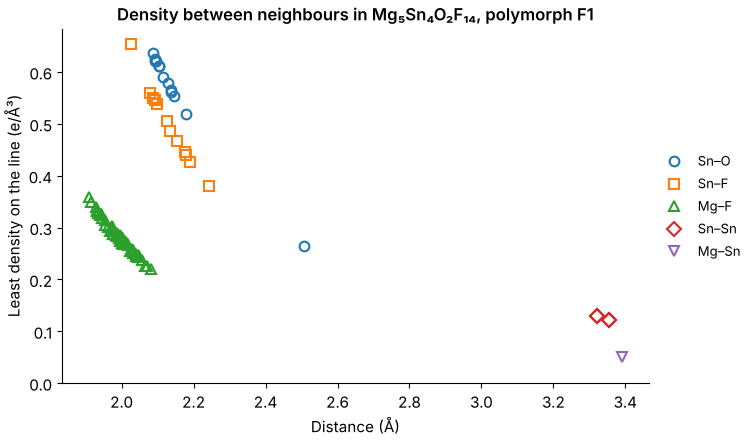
The least electron density on the straight line between each pair of neighbours, against their distance.

This is the density in e/Å³ along the densest contact of each pair of elements, against the share of the way from the first atom to the second.

| Share | Sn–O, 2.09 Å | Sn–F, 2.03 Å | Mg–F, 1.91 Å | Sn–Sn, 3.32 Å | Mg–Sn, 3.39 Å |
| --- | --- | --- | --- | --- | --- |
| 0.15 | 31.6 | 33.2 | 20.1 | 12.6 | 2.8 |
| 0.20 | 20.5 | 21.8 | 8.9 | 3.81 | 0.601 |
| 0.25 | 10.8 | 12 | 3.75 | 1.25 | 0.153 |
| 0.30 | 5 | 5.74 | 1.59 | 0.535 | 0.0639 |
| 0.35 | 2.32 | 2.7 | 0.732 | 0.29 | 0.051 |
| 0.40 | 1.2 | 1.37 | 0.424 | 0.186 | 0.0581 |
| 0.45 | 0.76 | 0.835 | 0.36 | 0.141 | 0.0755 |
| 0.50 | 0.638 | 0.662 | 0.427 | 0.13 | 0.105 |
| 0.55 | 0.684 | 0.691 | 0.607 | 0.147 | 0.153 |
| 0.60 | 0.867 | 0.891 | 0.937 | 0.198 | 0.227 |
| 0.65 | 1.23 | 1.32 | 1.51 | 0.307 | 0.348 |
| 0.70 | 1.84 | 2.09 | 2.46 | 0.553 | 0.581 |
| 0.75 | 2.81 | 3.44 | 4.05 | 1.26 | 1.19 |
| 0.80 | 4.26 | 5.69 | 6.55 | 3.8 | 3.41 |
| 0.85 | 6.12 | 8.96 | 9.98 | 12.6 | 11.7 |

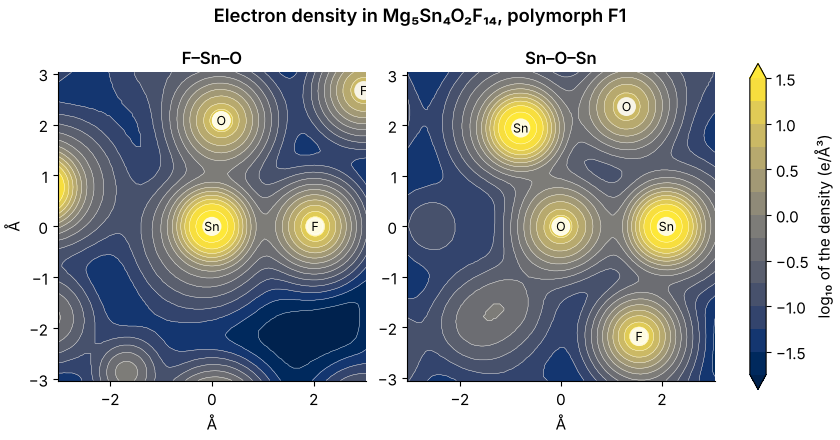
The density of all electrons in planes through F–Sn–O and Sn–O–Sn, with contours a quarter of a decade apart. Atoms within 0.35 Å of a plane are labelled.

The electron localisation function, ELF, is near 1 where electrons pair, 0.5 in a uniform gas, and near 0 between closed shells. It was found from the smooth valence orbitals on a grid of 32×60×80 points, so it is only qualitative near a nucleus, and means nothing inside the cores. These are its values along the same lines.

| Share | Sn–O | Sn–F | Mg–F | Sn–Sn | Mg–Sn |
| --- | --- | --- | --- | --- | --- |
| 0.25 | 0.04 | 0.03 | 0.04 | 0.35 | 0.02 |
| 0.30 | 0.10 | 0.09 | 0.13 | 0.38 | 0.06 |
| 0.35 | 0.18 | 0.16 | 0.26 | 0.34 | 0.14 |
| 0.40 | 0.23 | 0.21 | 0.41 | 0.31 | 0.33 |
| 0.45 | 0.24 | 0.21 | 0.55 | 0.25 | 0.63 |
| 0.50 | 0.27 | 0.21 | 0.65 | 0.23 | 0.82 |
| 0.55 | 0.41 | 0.30 | 0.73 | 0.33 | 0.87 |
| 0.60 | 0.63 | 0.51 | 0.79 | 0.41 | 0.82 |
| 0.65 | 0.79 | 0.71 | 0.83 | 0.41 | 0.67 |
| 0.70 | 0.84 | 0.80 | 0.84 | 0.42 | 0.55 |
| 0.75 | 0.83 | 0.80 | 0.82 | 0.36 | 0.46 |

| Pair | Mean ELF where the density is least |
| --- | --- |
| Sn–O | 0.26 |
| Sn–F | 0.17 |
| Mg–F | 0.49 |
| Sn–Sn | 0.22 |
| Mg–Sn | 0.14 |

Only the outer shell of Mg counts in this ELF, which raises it beside that element even where a bond is ionic. A high value there doesn't show covalent bonding.

Its maxima above 0.6 that lie over 0.45 Å from every nucleus mark bonding pairs, lone pairs, or the closed outer shell of an anion or a cation. One this close to a heavy atom can lie inside its core. In a void with almost no density the function is unreliable. Those over 0.5 Å beyond the nearest atom's covalent radius aren't listed. This is the highest beside each site.

| Nearest site | ELF | Fractional position | Distance (Å) | Next nearest | Its distance (Å) |
| --- | --- | --- | --- | --- | --- |
| Sn1 | 0.87 | 0.500 0.500 0.225 | 1.51 | Mg9 | 1.89 |
| O4 | 0.87 | 0.969 0.250 0.125 | 0.61 | Sn1 | 2.16 |
| O1 | 0.86 | 0.500 0.750 0.900 | 0.60 | Sn6 | 2.07 |
| O2 | 0.86 | 0.031 0.750 0.888 | 0.62 | Sn3 | 2.12 |
| O3 | 0.86 | 0.500 0.267 0.112 | 0.59 | Sn1 | 1.92 |
| Sn2 | 0.86 | 0.156 0.267 0.325 | 1.63 | F1 | 2.44 |
| F21 | 0.85 | 0.688 0.250 0.325 | 0.55 | Sn1 | 2.23 |
| F18 | 0.85 | 0.688 0.417 0.400 | 0.58 | Mg4 | 2.29 |
| F14 | 0.85 | 0.812 0.917 0.600 | 0.54 | Mg2 | 2.27 |
| F27 | 0.85 | 0.094 0.433 0.812 | 0.54 | Mg7 | 2.17 |
| F28 | 0.85 | 0.594 0.050 0.812 | 0.53 | Mg8 | 2.17 |
| F26 | 0.85 | 0.031 0.983 0.150 | 0.56 | Mg10 | 2.16 |
| F17 | 0.85 | 0.188 0.050 0.400 | 0.53 | Mg2 | 2.22 |
| F23 | 0.85 | 0.312 0.567 0.600 | 0.56 | Mg1 | 2.29 |
| F12 | 0.85 | 0.406 0.950 0.175 | 0.55 | Mg10 | 2.23 |
| F2 | 0.85 | 0.688 0.200 0.475 | 0.54 | Mg4 | 2.06 |
| F4 | 0.85 | 0.281 0.067 0.662 | 0.57 | Mg8 | 1.43 |
| F24 | 0.85 | 0.594 0.550 0.838 | 0.55 | Mg7 | 2.22 |
| F13 | 0.85 | 0.062 0.950 0.850 | 0.53 | Mg8 | 2.25 |
| F16 | 0.85 | 0.625 0.750 0.288 | 0.59 | Mg10 | 1.45 |
| F6 | 0.85 | 0.719 0.933 0.338 | 0.59 | Mg10 | 1.43 |
| F3 | 0.85 | 0.781 0.433 0.662 | 0.56 | Mg7 | 1.48 |
| F10 | 0.85 | 0.125 0.167 0.925 | 0.57 | Mg8 | 2.18 |
| F1 | 0.85 | 0.219 0.283 0.475 | 0.56 | Mg4 | 2.02 |
| F5 | 0.85 | 0.219 0.567 0.338 | 0.60 | Mg9 | 1.40 |
| F22 | 0.85 | 0.281 0.667 0.088 | 0.56 | Mg9 | 2.03 |
| F8 | 0.85 | 0.875 0.250 0.712 | 0.59 | Mg7 | 1.41 |
| F7 | 0.85 | 0.375 0.250 0.725 | 0.56 | Mg8 | 1.46 |
| F11 | 0.85 | 0.906 0.800 0.088 | 0.55 | Mg10 | 2.18 |
| F20 | 0.85 | 0.812 0.683 0.538 | 0.58 | Mg5 | 2.17 |
| F19 | 0.85 | 0.281 0.783 0.525 | 0.54 | Mg2 | 2.00 |
| F15 | 0.85 | 0.125 0.750 0.288 | 0.55 | Mg9 | 1.40 |
| F25 | 0.84 | 0.094 0.433 0.212 | 0.56 | Mg9 | 2.21 |
| F9 | 0.84 | 0.719 0.317 0.925 | 0.57 | Mg7 | 2.14 |
| Sn4 | 0.83 | 0.781 0.733 0.688 | 1.54 | F20 | 2.57 |
| Sn3 | 0.83 | 0.312 0.733 0.675 | 1.53 | F23 | 2.42 |
| Sn7 | 0.80 | 0.781 0.983 0.975 | 1.46 | F13 | 2.39 |
| Sn6 | 0.79 | 0.250 0.017 0.012 | 1.51 | F10 | 2.39 |
| Sn8 | 0.79 | 0.312 0.500 0.975 | 1.42 | F24 | 2.34 |
| Sn5 | 0.76 | 0.719 0.483 0.012 | 1.41 | Sn1 | 2.46 |

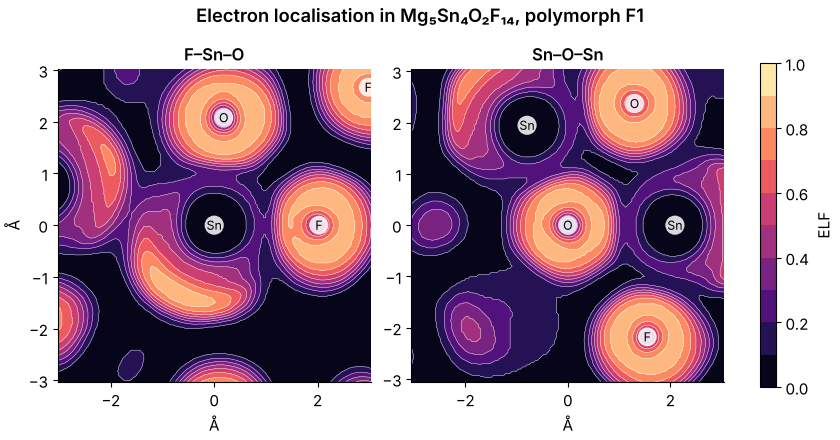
The electron localisation function of the valence electrons in planes through F–Sn–O and Sn–O–Sn. Atoms within 0.35 Å of a plane are labelled, and values inside their cores mean nothing. Any specks or ragged edges where the density is low are numerical noise.

VASP averages an electron's electrostatic energy in the smooth density over a small sphere round each nucleus. Between atoms of one element, a lower energy tends to bind the core electrons more tightly. It isn't a core level, which also feels exchange and correlation, and the true shape of the atom's own shells inside its sphere. So calculated core levels can split by more or less. These are VASP's values in eV, with the atoms in order of atomic number.

```
 average (electrostatic) potential at core
       1-120.9253       2-120.9043       3-120.8728       4-120.7960       5-120.1747
       6-120.1141       7-119.8931       8-119.9036       9-120.0284      10-119.8718
      11-119.6813      12-119.7276      13-119.2269      14-119.4133      15-119.4582
      16-119.0967      17-119.6432      18-120.0853      19-119.8745      20-119.8993
      21-120.0791      22-119.8666      23-120.1604      24-120.2099      25-118.6025
      26-119.5739      27-120.0799      28-119.6933      29-119.3044      30-119.2841
      31-119.6517      32-119.6313      33 -41.0115      34 -40.9983      35 -40.9600
      36 -40.9303      37 -41.0400      38 -41.0142      39 -40.2627      40 -40.2702
      41 -40.6158      42 -40.2366      43 -82.5318      44 -82.5518      45 -82.9806
      46 -82.9517      47 -82.5793      48 -82.5135      49 -82.3867      50 -82.4040
```

| Site | Energy at the core (eV) | Below the element's mean (eV) | Madelung potential of the Bader charges (V) | Of the nominal charges (V) |
| --- | --- | --- | --- | --- |
| Mg1 | -41.011 | +0.28 | -16.01 | -17.60 |
| Mg2 | -40.998 | +0.26 | -16.65 | -18.55 |
| Mg3 | -40.960 | +0.23 | -17.24 | -19.44 |
| Mg4 | -40.930 | +0.20 | -17.07 | -19.16 |
| Mg5 | -41.040 | +0.31 | -16.50 | -18.23 |
| Mg6 | -41.014 | +0.28 | -17.06 | -19.10 |
| Mg7 | -40.263 | -0.47 | -20.09 | -23.50 |
| Mg8 | -40.270 | -0.46 | -20.34 | -23.95 |
| Mg9 | -40.616 | -0.12 | -17.58 | -20.07 |
| Mg10 | -40.237 | -0.50 | -20.19 | -23.68 |
| Sn1 | -82.532 | -0.08 | -14.29 | -20.12 |
| Sn2 | -82.552 | -0.06 | -17.00 | -22.33 |
| Sn3 | -82.981 | +0.37 | -13.68 | -18.48 |
| Sn4 | -82.952 | +0.34 | -14.00 | -18.99 |
| Sn5 | -82.579 | -0.03 | -15.48 | -21.90 |
| Sn6 | -82.513 | -0.10 | -16.96 | -23.66 |
| Sn7 | -82.387 | -0.23 | -17.68 | -24.80 |
| Sn8 | -82.404 | -0.21 | -16.35 | -23.00 |
| O1 | -120.925 | +0.05 | +12.05 | +17.14 |
| O2 | -120.904 | +0.03 | +12.25 | +17.44 |
| O3 | -120.873 | 0.00 | +11.40 | +15.96 |
| O4 | -120.796 | -0.08 | +10.74 | +15.61 |
| F1 | -120.175 | +0.45 | +12.71 | +15.33 |
| F2 | -120.114 | +0.39 | +12.22 | +14.71 |
| F3 | -119.893 | +0.17 | +12.56 | +15.17 |
| F4 | -119.904 | +0.18 | +12.33 | +14.78 |
| F5 | -120.028 | +0.31 | +13.47 | +16.43 |
| F6 | -119.872 | +0.15 | +11.79 | +14.07 |
| F7 | -119.681 | -0.04 | +10.68 | +12.52 |
| F8 | -119.728 | +0.01 | +10.69 | +12.49 |
| F9 | -119.227 | -0.50 | +6.66 | +7.41 |
| F10 | -119.413 | -0.31 | +6.38 | +7.08 |
| F11 | -119.458 | -0.26 | +7.57 | +8.79 |
| F12 | -119.097 | -0.63 | +6.96 | +7.95 |
| F13 | -119.643 | -0.08 | +8.08 | +9.59 |
| F14 | -120.085 | +0.36 | +13.15 | +16.00 |
| F15 | -119.874 | +0.15 | +11.59 | +13.81 |
| F16 | -119.899 | +0.18 | +12.49 | +14.94 |
| F17 | -120.079 | +0.36 | +12.51 | +15.01 |
| F18 | -119.867 | +0.14 | +12.68 | +15.51 |
| F19 | -120.160 | +0.44 | +13.55 | +16.57 |
| F20 | -120.210 | +0.49 | +13.82 | +16.95 |
| F21 | -118.603 | -1.12 | +5.44 | +7.11 |
| F22 | -119.574 | -0.15 | +8.46 | +9.85 |
| F23 | -120.080 | +0.36 | +13.49 | +16.55 |
| F24 | -119.693 | -0.03 | +8.72 | +10.62 |
| F25 | -119.304 | -0.42 | +9.75 | +11.76 |
| F26 | -119.284 | -0.44 | +6.83 | +7.63 |
| F27 | -119.652 | -0.07 | +8.15 | +10.08 |
| F28 | -119.631 | -0.09 | +7.71 | +9.35 |

The Madelung potentials are Ewald sums over point charges at the other nuclei. A higher one binds electrons more tightly, but it leaves out the atom's own charge and the shapes of its neighbours, so it need not follow small shifts. Their energy, E = ½ Σ qV, is -8.03 eV per atom with the Bader charges and -12.33 with the nominal ones.
